# Bound pairs of defects: CsAl3HgH12, polymorph F1

The nominal charges in CsAl3HgH12 are Cs +1, Al +3, Hg +2 and H -1.

Defects of opposite charge attract, and two antisites that undo each other can sit side by side. So the cheapest neutral exchanges or pairs of vacancies were put in one cell and relaxed, the first on its chosen site and the second on the nearest site of its kind. A vacancy near its own interstitial wasn't tried. Such a pair may heal, but where it doesn't it can be much cheaper than the two apart. Such a cell is neutral, but its dipole still meets its images. That is taken away as for two point charges, of the size that the two have when apart, in the static permittivity, and half of it joins the error bar, taken at their nominal charges if those are larger.

The supercell of 68 atoms, the settings of VASP's r²SCAN+rVV10, the formation energy and the crystal's chemical potentials are those of the native point defects. There the perfect cell's energy was −545.8374 eV, and HSE06's band edges gave E_v = 0.052 eV and a gap of 3.34 eV.

## The Cs vacancy with the H vacancy

The two sites are 2.95 Å apart in the perfect crystal. VASP printed this energy after each step of the relaxation, in eV, and then these last iterations.

```
   1 F= -.51360184E+03 E0= -.51360184E+03  d E =-.990791E-34
   1 F= -.51440859E+03 E0= -.51440859E+03  d E =-.514409E+03
   2 F= -.51456491E+03 E0= -.51456491E+03  d E =-.514565E+03
   3 F= -.51464943E+03 E0= -.51464943E+03  d E =-.514649E+03
   4 F= -.51468778E+03 E0= -.51468778E+03  d E =-.514688E+03
   5 F= -.51472954E+03 E0= -.51472954E+03  d E =-.514730E+03
   6 F= -.51474038E+03 E0= -.51474038E+03  d E =-.514740E+03
   7 F= -.51477455E+03 E0= -.51477455E+03  d E =-.514775E+03
   8 F= -.51479232E+03 E0= -.51479232E+03  d E =-.514792E+03
   9 F= -.51481001E+03 E0= -.51481001E+03  d E =-.514810E+03
  10 F= -.51482964E+03 E0= -.51482964E+03  d E =-.514830E+03
  11 F= -.51485386E+03 E0= -.51485386E+03  d E =-.514854E+03
  12 F= -.51488707E+03 E0= -.51488707E+03  d E =-.514887E+03
  13 F= -.51492182E+03 E0= -.51492182E+03  d E =-.514922E+03
  14 F= -.51492251E+03 E0= -.51492251E+03  d E =-.514923E+03
  15 F= -.51496223E+03 E0= -.51496223E+03  d E =-.514962E+03
  16 F= -.51499824E+03 E0= -.51499824E+03  d E =-.514998E+03
  17 F= -.51505445E+03 E0= -.51505445E+03  d E =-.515054E+03
  18 F= -.51506905E+03 E0= -.51506905E+03  d E =-.515069E+03
  19 F= -.51509925E+03 E0= -.51509925E+03  d E =-.515099E+03
  20 F= -.51510941E+03 E0= -.51510941E+03  d E =-.515109E+03
  21 F= -.51511551E+03 E0= -.51511551E+03  d E =-.515116E+03
  22 F= -.51511927E+03 E0= -.51511927E+03  d E =-.515119E+03
  23 F= -.51512256E+03 E0= -.51512256E+03  d E =-.515123E+03
  24 F= -.51512444E+03 E0= -.51512444E+03  d E =-.515124E+03
   1 F= -.51512620E+03 E0= -.51512620E+03  d E =-.118911E-24

       N       E                     dE             d eps       ncg     rms          rms(c)
DAV:   1    -0.515207312297E+03   -0.51521E+03   -0.29672E+00   192   0.510E+00    0.130E+00
DAV:   2    -0.515139341467E+03    0.67971E-01   -0.19721E-01   188   0.138E+00    0.728E-01
DAV:   3    -0.515125218643E+03    0.14123E-01   -0.72962E-02   192   0.832E-01    0.299E-01
DAV:   4    -0.515126271680E+03   -0.10530E-02   -0.19586E-02   208   0.419E-01    0.144E-01
DAV:   5    -0.515126201691E+03    0.69989E-04   -0.12450E-03   208   0.119E-01
   1 F= -.51512620E+03 E0= -.51512620E+03  d E =-.118911E-24

  free  energy   TOTEN  =      -515.12620169 eV
  energy  without entropy=     -515.12620169  energy(sigma->0) =     -515.12620169
```

With the other k-point the same atoms gave this.

```
   1 F= -.51538804E+03 E0= -.51538804E+03  d E =-.761257E-11
```

Among the native defects, the two relaxed states gave these values.

| State | E_defect − E_perfect (eV) | Far atoms' constant (V) | E_corr (eV) | E_f against the pure elements, at E_F = 0 (eV) |
|---|---|---|---|---|
| Cs vacancy at −1 | 28.394 | 0.303 | 0.571 | 4.35 |
| H vacancy at +1 | 1.895 | 0.078 | 0.190 | −1.26 |

The pair's cell lies −515.1262 − (−545.8374) = 30.711 eV from the perfect one, and its largest force ended at 0.093 eV/Å. The relaxation and the second sampling of k took 10 min of wall time on 16 CPU cores. Far apart the two are cheapest at charges −1 and +1, where they cost (28.394) + (0.571) + (1.895) + (0.190) = 31.050 eV, counting each one's difference and its correction. Two such point charges attract by 0.583 eV among their images and by 0.552 eV alone, so +0.031 eV is added to the pair's cell. Their binding energy is 31.050 − (30.742) = 0.31 ± 0.16 eV, where a positive value means that they attract. The error bar covers the k-points, the corrections and the three relaxations, and leaves out strain between images and the functional. With the removed atoms returned to their reservoirs, the pair costs 1.32 eV when fixed by the rival phases.

## The Al-on-Hg antisite with the Hg-on-Al antisite

The two sites are 3.52 Å apart in the perfect crystal. VASP printed this energy after each step of the relaxation, in eV, and then these last iterations.

```
   1 F= -.53845057E+03 E0= -.53845057E+03  d E =-.516544E-27
   1 F= -.54002686E+03 E0= -.54002686E+03  d E =-.540027E+03
   2 F= -.54072229E+03 E0= -.54072229E+03  d E =-.540722E+03
   3 F= -.54127488E+03 E0= -.54127488E+03  d E =-.541275E+03
   4 F= -.54177761E+03 E0= -.54177761E+03  d E =-.541778E+03
   5 F= -.54200220E+03 E0= -.54200220E+03  d E =-.542002E+03
   6 F= -.54201360E+03 E0= -.54201360E+03  d E =-.542014E+03
   7 F= -.54196023E+03 E0= -.54196023E+03  d E =-.541960E+03
   8 F= -.54220163E+03 E0= -.54220163E+03  d E =-.542202E+03
   9 F= -.54226321E+03 E0= -.54226321E+03  d E =-.542263E+03
  10 F= -.54228682E+03 E0= -.54228682E+03  d E =-.542287E+03
  11 F= -.54230370E+03 E0= -.54230370E+03  d E =-.542304E+03
  12 F= -.54231895E+03 E0= -.54231895E+03  d E =-.542319E+03
  13 F= -.54232815E+03 E0= -.54232815E+03  d E =-.542328E+03
  14 F= -.54233338E+03 E0= -.54233338E+03  d E =-.542333E+03
  15 F= -.54233483E+03 E0= -.54233483E+03  d E =-.542335E+03
  16 F= -.54233592E+03 E0= -.54233592E+03  d E =-.542336E+03
  17 F= -.54233676E+03 E0= -.54233676E+03  d E =-.542337E+03
  18 F= -.54233588E+03 E0= -.54233588E+03  d E =-.542336E+03
   1 F= -.54233779E+03 E0= -.54233779E+03  d E =-.125063E-20

       N       E                     dE             d eps       ncg     rms          rms(c)
DAV:   1    -0.542448540402E+03   -0.54245E+03   -0.70958E+00   208   0.771E+00    0.195E+00
DAV:   2    -0.542350895555E+03    0.97645E-01   -0.28086E-01   200   0.157E+00    0.121E+00
DAV:   3    -0.542335855937E+03    0.15040E-01   -0.11448E-01   208   0.972E-01    0.516E-01
DAV:   4    -0.542337949726E+03   -0.20938E-02   -0.24470E-02   216   0.459E-01    0.232E-01
DAV:   5    -0.542337775580E+03    0.17415E-03   -0.17771E-03   216   0.151E-01    0.609E-02
DAV:   6    -0.542337790816E+03   -0.15236E-04   -0.24708E-04   136   0.529E-02
   1 F= -.54233779E+03 E0= -.54233779E+03  d E =-.125063E-20

  free  energy   TOTEN  =      -542.33779082 eV
  energy  without entropy=     -542.33779082  energy(sigma->0) =     -542.33779082
```

With the other k-point the same atoms gave this.

```
   1 F= -.54262833E+03 E0= -.54262833E+03  d E =-.998374E-23
```

Among the native defects, the two relaxed states gave these values.

| State | E_defect − E_perfect (eV) | Far atoms' constant (V) | E_corr (eV) | E_f against the pure elements, at E_F = 0 (eV) |
|---|---|---|---|---|
| Al-on-Hg antisite at +1 | 41.705 | 0.033 | 0.235 | −0.40 |
| Hg-on-Al antisite at −1 | −37.615 | −0.052 | 0.216 | 4.94 |

The pair's cell lies −542.3378 − (−545.8374) = 3.500 eV from the perfect one, and its largest force ended at 0.097 eV/Å. The relaxation and the second sampling of k took 10 min of wall time on 16 CPU cores. Far apart the two are cheapest at charges +1 and −1, where they cost (41.705) + (0.235) + (−37.615) + (0.216) = 4.542 eV, counting each one's difference and its correction. Two such point charges attract by 0.489 eV among their images and by 0.444 eV alone, so +0.045 eV is added to the pair's cell. Their binding energy is 4.542 − (3.544) = 1.00 ± 0.17 eV, where a positive value means that they attract. The error bar covers the k-points, the corrections and the three relaxations, and leaves out strain between images and the functional. An exchange adds and removes nothing, so the pair costs 3.54 eV under any conditions.

At the undoped crystal's Fermi level at 600 K a lone defect can take another charge. In their lowest charges there, the two cost 4.21 eV when fixed by the rival phases, so against those the neutral pair is bound by 0.67 eV. A charged pair wasn't tried, and could bind more.

## The Al-on-Cs antisite with the Cs-on-Al antisite

VASP printed this energy after each step of the relaxation, in eV.

```
   1 F= -.52438929E+03 E0= -.52438928E+03  d E =-.106529E-04
   1 F= -.53022941E+03 E0= -.53022941E+03  d E =-.530229E+03
   2 F= -.53169235E+03 E0= -.53169235E+03  d E =-.531692E+03
   3 F= -.53290626E+03 E0= -.53290626E+03  d E =-.532906E+03
   4 F= -.53392493E+03 E0= -.53392493E+03  d E =-.533925E+03
   5 F= -.53473412E+03 E0= -.53473412E+03  d E =-.534734E+03
   6 F= -.53569206E+03 E0= -.53569206E+03  d E =-.535692E+03
   7 F= -.53652640E+03 E0= -.53652640E+03  d E =-.536526E+03
   8 F= -.53725451E+03 E0= -.53725451E+03  d E =-.537255E+03
   9 F= -.53789596E+03 E0= -.53789596E+03  d E =-.537896E+03
  10 F= -.53844577E+03 E0= -.53844577E+03  d E =-.538446E+03
  11 F= -.53900517E+03 E0= -.53900517E+03  d E =-.539005E+03
  12 F= -.53937122E+03 E0= -.53937122E+03  d E =-.539371E+03
  13 F= -.53987944E+03 E0= -.53987944E+03  d E =-.539879E+03
  14 F= -.54033290E+03 E0= -.54033290E+03  d E =-.540333E+03
  15 F= -.54060910E+03 E0= -.54060910E+03  d E =-.540609E+03
  16 F= -.54089270E+03 E0= -.54089270E+03  d E =-.540893E+03
  17 F= -.54107227E+03 E0= -.54107227E+03  d E =-.541072E+03
  18 F= -.54101519E+03 E0= -.54101519E+03  d E =-.541015E+03
  19 F= -.54127451E+03 E0= -.54127451E+03  d E =-.541275E+03
  20 F= -.54137687E+03 E0= -.54137687E+03  d E =-.541377E+03
  21 F= -.54147030E+03 E0= -.54147030E+03  d E =-.541470E+03
  22 F= -.54150702E+03 E0= -.54150702E+03  d E =-.541507E+03
  23 F= -.54156293E+03 E0= -.54156293E+03  d E =-.541563E+03
  24 F= -.54163057E+03 E0= -.54163057E+03  d E =-.541631E+03
  25 F= -.54168164E+03 E0= -.54168164E+03  d E =-.541682E+03
  26 F= -.54173308E+03 E0= -.54173308E+03  d E =-.541733E+03
  27 F= -.54179992E+03 E0= -.54179992E+03  d E =-.541800E+03
  28 F= -.54191662E+03 E0= -.54191662E+03  d E =-.541917E+03
  29 F= -.54184820E+03 E0= -.54184820E+03  d E =-.541848E+03
  30 F= -.54202244E+03 E0= -.54202244E+03  d E =-.542022E+03
  31 F= -.54211185E+03 E0= -.54211185E+03  d E =-.542112E+03
  32 F= -.54218271E+03 E0= -.54218271E+03  d E =-.542183E+03
  33 F= -.54225020E+03 E0= -.54225020E+03  d E =-.542250E+03
  34 F= -.54230947E+03 E0= -.54230947E+03  d E =-.542309E+03
  35 F= -.54234308E+03 E0= -.54234308E+03  d E =-.542343E+03
  36 F= -.54238155E+03 E0= -.54238155E+03  d E =-.542382E+03
  37 F= -.54242322E+03 E0= -.54242322E+03  d E =-.542423E+03
  38 F= -.54246262E+03 E0= -.54246262E+03  d E =-.542463E+03
  39 F= -.54249530E+03 E0= -.54249530E+03  d E =-.542495E+03
  40 F= -.54250804E+03 E0= -.54250804E+03  d E =-.542508E+03
  41 F= -.54251158E+03 E0= -.54251158E+03  d E =-.542512E+03
  42 F= -.54255562E+03 E0= -.54255562E+03  d E =-.542556E+03
  43 F= -.54257469E+03 E0= -.54257469E+03  d E =-.542575E+03
  44 F= -.54260058E+03 E0= -.54260058E+03  d E =-.542601E+03
  45 F= -.54262021E+03 E0= -.54262021E+03  d E =-.542620E+03
  46 F= -.54263349E+03 E0= -.54263349E+03  d E =-.542633E+03
  47 F= -.54264508E+03 E0= -.54264508E+03  d E =-.542645E+03
  48 F= -.54265590E+03 E0= -.54265590E+03  d E =-.542656E+03
  49 F= -.54266075E+03 E0= -.54266075E+03  d E =-.542661E+03
  50 F= -.54266504E+03 E0= -.54266504E+03  d E =-.542665E+03
  51 F= -.54266831E+03 E0= -.54266831E+03  d E =-.542668E+03
  52 F= -.54267058E+03 E0= -.54267058E+03  d E =-.542671E+03
   1 F= -.54267237E+03 E0= -.54267237E+03  d E =-.836740E-26
```

The relaxation and the second sampling of k took 20 min of wall time on 16 CPU cores.

In the relaxation one of the two exchanged atoms went most of the way back to its own site, so this pair isn't stable on these sites, and has no binding energy.

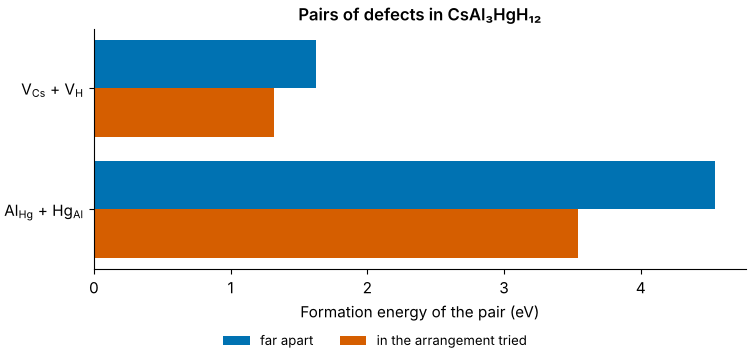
Each neutral pair's formation energy with its two defects far apart, and with the second on the nearest site of its kind to the first one's chosen site, which needn't be the closest pair in the crystal. The difference is their binding energy. A subscript is the site.

One arrangement of each pair was tried: the first defect on its chosen site, and the second on the nearest to that, which needn't be its own best. Another may bind more strongly.
